# Polymorphs under pressure: K3CrB2O6, polymorph S2

DFT here is VASP in r²SCAN+rVV10.

The nominal charges in K3CrB2O6 are K +1, Cr +3, B +3 and O -2.

## The polymorphs of K3CrB2O6 under pressure

Pressure favours the denser polymorph, since its free energy rises at a rate equal to its volume. All are counted from S2, which has the lowest free energy at 300 K among those calculated in DFT, though it need not have the lowest static energy. To first order, one that lies ΔF above it and differs in volume by ΔV overtakes it at P = −ΔF/ΔV, where one GPa times one Å³ is 6.2415 meV. The static energy ΔE gives a second estimate, without vibrations or the orderings' entropy.

No new runs are needed for this. A static energy is that of the polymorph's lowest state, as it was relaxed for the ranking in r²SCAN+rVV10 without a U and with spins started parallel, with no spin–orbit coupling, and a volume is the mean over its states by their shares at 300 K. The free energies are those of the polymorphs' ranking, which adds the learned potential's harmonic vibrations and the orderings' entropy to DFT's energies. A relaxation settles a volume only roughly, so a ΔV within a chosen 0.5%, here 0.066 Å³/atom, is taken to leave the crossing unresolved.

| polymorph | volume (Å³/atom) | ΔV (Å³/atom) | ΔF at 300 K (meV/atom) | static ΔE (meV/atom) | crossing at 300 K (GPa) | static crossing (GPa) |
| --- | --- | --- | --- | --- | --- | --- |
| S2 | 13.384 | 0.000 | 0.00 | 0.00 | — | — |
| S4 | 13.660 | +0.276 | +7.74 | +8.19 | none | none |
| S6 | 13.636 | +0.252 | +10.56 | +12.11 | none | none |
| S5 | 13.519 | +0.135 | +10.57 | +11.44 | none | none |
| S9 | 14.440 | +1.056 | +12.60 | +17.74 | none | none |
| S41 | 13.263 | -0.121 | +20.90 | +20.76 | above 11.5 | above 11.5 |
| S63 | 14.391 | +1.007 | +27.73 | +33.35 | none | none |

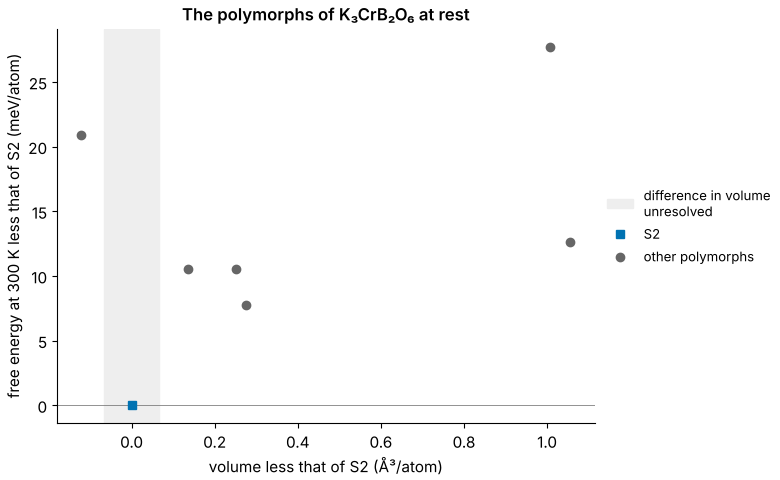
Each polymorph's free energy at 300 K against its static volume, both counted from those of S2. Pressure favours the points to the left.

First order neglects that two polymorphs may compress differently, so it holds only at a pressure that is small beside the bulk modulus. That of S2 is 57.3 GPa, and the order is followed to a fifth of it, 11.5 GPa. No polymorph that is more than 0.5% denser overtakes S2 at 300 K up to 11.5 GPa.

### How far to trust it

The thermal terms are the learned potential's and harmonic, which is poor for a polymorph with soft modes, and nothing here measures their error. The volumes are static ones at rest, so thermal expansion is left out. Only polymorphs that were calculated in DFT are compared, so a denser one that is high at rest would be missed, and so would decomposition into other compounds. The first-order comparison has no U, whose effect on that order wasn't calculated.
